# Isotope shifts of the vibrations: Fe3Si4Se12F, polymorph S2

The nominal charges in Fe3Si4Se12F are Fe +3, Si +4, Se -2 and F -1.

The modes are from r²SCAN+rVV10 with a Hubbard U of 4.71 eV on Fe, in our DFT code. The log of the vibrations tells of the spins and the U.

Changing an isotope changes the masses and leaves the force constants alone, so the shifts show which atoms each line belongs to. The dynamical matrix was built again from the force constants that were calculated for the vibrations at Γ, with each of the elements below in turn given another mass, and modes were paired by the overlap of their eigenvectors. A star marks a pair whose squared overlap is under 0.7, where the new mass mixes neighbouring modes and the shift means little. The masses are physical constants.

| Element | Usual mass (amu) | Substituted mass (amu) |
| --- | --- | --- |
| Si | 28.085 | 29.974 |
| Fe | 55.845 | 56.935 |
| Se | 78.971 | 81.917 |

| cm⁻¹ | Symmetry | Si's share (%), and shift with ³⁰Si (cm⁻¹) | Fe's share (%), and shift with ⁵⁷Fe (cm⁻¹) | Se's share (%), and shift with ⁸²Se (cm⁻¹) |
| --- | --- | --- | --- | --- |
| 11.3 | A | 12, -0.04 | 7, -0.01 | 80, -0.17 |
| 14.2 | A | 10, -0.05 | 9, -0.01 | 79, -0.21 |
| 17.8 | A | 9, -0.05 | 13, -0.02 | 76, -0.25 |
| 19.2 | A | 11, -0.07 | 5, -0.01 | 82, -0.29 |
| 21.7 | A | 8, -0.06 | 13, -0.03 | 76, -0.30 |
| 25.8 | A | 9, -0.08 | 15, -0.04 | 73, -0.35 |
| 27.2 | A | 10, -0.09 | 10, -0.03 | 77, -0.38 |
| 30.0 | A | 10, -0.10 | 4, -0.01 | 84, -0.46 |
| 30.9 | A | 6, -0.06 | 17, -0.05 | 77, -0.43 |
| 34.0 | A | 4, -0.04 | 21, -0.07 | 74, -0.46 |
| 36.2 | A | 9, -0.11 | 9, -0.03 | 78, -0.52 |
| 38.4 | A | 9, -0.11 | 10, -0.04 | 80, -0.56 |
| 39.6 | A | 9, -0.12 | 9, -0.03 | 77, -0.56 |
| 39.9 | A | 9, -0.13 | 9, -0.04 | 79, -0.58 |
| 41.5 | A | 0, 0.00 | 0, 0.00 | 100, -0.75 |
| 42.3 | A | 9, -0.13 | 11, -0.04 | 77, -0.59 |
| 43.1 | A | 0, 0.00 | 0, 0.00 | 99, -0.78 |
| 45.2 | A | 8, -0.12 | 4, -0.02 | 86, -0.71 |
| 47.0 | A | 10, -0.16 | 9, -0.04 | 73, -0.62 |
| 47.5 | A | 8, -0.13 | 9, -0.04 | 77, -0.67 |
| 50.2 | A | 6, -0.11 | 13, -0.06 | 77, -0.71 |
| 50.7 | A | 7, -0.12 | 14, -0.07 | 74, -0.69 |
| 51.9 | A | 5, -0.09 | 14, -0.07 | 78, -0.74 |
| 53.8 | A | 4, -0.06 | 18, -0.09 | 75, -0.74 |
| 54.9 | A | 7, -0.13 | 16, -0.08 | 77, -0.77 |
| 55.9 | A | 11, -0.19 | 6, -0.03 | 83, -0.85 |
| 58.7 | A | 7, -0.14 | 19, -0.11 | 74, -0.79 |
| 64.0 | A | 2, -0.04 | 28, -0.17 | 69, -0.80 |
| 66.1 | A | 4, -0.09 | 21, -0.13 | 69, -0.83 |
| 69.7 | A | 23, -0.54 | 1, -0.01 | 75, -0.95 |
| 70.5 | A | 5, -0.14 | 24, -0.17 | 66, -0.86 |
| 71.9 | A | 22, -0.52 | 3, -0.03 | 74, -0.98 |
| 72.2 | A | 4, -0.09 | 28, -0.18 | 64, -0.84 |
| 74.6 | A | 4, -0.10 | 19, -0.14 | 67, -0.92 |
| 92.2 | A | 6, -0.21 | 23, -0.21 | 68, -1.16 |
| 93.3 | A | 10, -0.28 | 17, -0.15 | 72, -1.23 |
| 94.2 | A | 8, -0.27 | 0, 0.00 | 91, -1.56 |
| 95.6 | A | 9, -0.29 | 0, 0.00 | 91, -1.58 |
| 96.7 | A | 5, -0.15 | 21, -0.20 | 67, -1.19 |
| 100.5 | A | 9, -0.31 | 3, -0.03 | 87, -1.60 |
| 105.1 | A | 2, -0.08 | 5, -0.05 | 92, -1.76 |
| 106.2 | A | 6, -0.22 | 13, -0.15 | 80, -1.67* |
| 106.4 | A | 7, -0.23 | 4, -0.03 | 89, -1.61* |
| 108.3 | A | 0, 0.00 | 4, -0.04 | 91, -1.79 |
| 110.5 | A | 6, -0.23 | 0, -0.01 | 93, -1.87 |
| 113.3 | A | 4, -0.14 | 3, -0.04 | 92, -1.90 |
| 116.5 | A | 1, -0.02 | 1, -0.02 | 93, -1.98 |
| 120.8 | A | 7, -0.27 | 9, -0.11 | 83, -1.83 |
| 122.6 | A | 7, -0.27 | 11, -0.13 | 78, -1.75 |
| 127.6 | A | 5, -0.20 | 3, -0.04 | 92, -2.13 |
| 131.4 | A | 12, -0.55 | 0, 0.00 | 87, -2.09 |
| 132.2 | A | 11, -0.50 | 0, 0.00 | 89, -2.16 |
| 132.9 | A | 3, -0.09 | 1, -0.01 | 96, -2.30 |
| 134.3 | A | 12, -0.52 | 0, 0.00 | 88, -2.15 |
| 136.7 | A | 14, -0.63 | 0, 0.00 | 86, -2.14 |
| 138.4 | A | 7, -0.34 | 5, -0.07 | 76, -1.94 |
| 143.0 | A | 0, -0.02 | 1, -0.02 | 98, -2.55 |
| 145.8 | A | 2, -0.10 | 8, -0.12 | 89, -2.35 |
| 154.3 | A | 5, -0.25 | 11, -0.16 | 80, -2.25 |
| 159.1 | A | 6, -0.32 | 12, -0.21 | 82, -2.44 |
| 162.4 | A | 1, -0.05 | 49, -0.75 | 49, -1.52 |
| 164.8 | A | 4, -0.20 | 10, -0.16 | 82, -2.39 |
| 170.0 | A | 3, -0.15 | 1, -0.02 | 27, -0.82 |
| 171.1 | A | 3, -0.18 | 6, -0.12 | 34, -0.71* |
| 172.3 | A | 3, -0.19 | 9, -0.16 | 78, -2.90* |
| 173.0 | A | 1, -0.04 | 39, -0.65 | 57, -1.78 |
| 175.8 | A | 0, -0.02 | 26, -0.46 | 73, -2.28 |
| 177.3 | A | 1, -0.03 | 46, -0.71 | 53, -1.54 |
| 191.1 | A | 0, -0.02 | 64, -1.17 | 36, -1.24 |
| 194.7 | A | 0, -0.02 | 49, -0.91 | 50, -1.76 |
| 196.8 | A | 0, 0.00 | 69, -1.30 | 30, -1.06 |
| 200.3 | A | 0, 0.00 | 67, -1.29 | 33, -1.19 |
| 204.1 | A | 0, -0.03 | 47, -0.94 | 51, -1.93 |
| 204.8 | A | 0, -0.01 | 65, -1.33 | 30, -1.09 |
| 205.9 | A | 1, -0.06 | 11, -0.17 | 28, -1.04 |
| 212.1 | A | 0, -0.02 | 43, -0.91 | 51, -2.07 |
| 213.4 | A | 0, -0.02 | 5, -0.20 | 87, -3.71 |
| 214.3 | A | 0, -0.02 | 18, -0.37 | 61, -1.47* |
| 215.2 | A | 0, -0.01 | 7, -0.12 | 90, -4.07* |
| 218.2 | A | 1, -0.05 | 29, -0.53 | 36, -1.38 |
| 223.7 | A | 0, -0.02 | 56, -1.19 | 41, -1.65 |
| 232.2 | A | 1, -0.04 | 22, -0.49 | 77, -3.22 |
| 233.0 | A | 1, -0.06 | 24, -0.55 | 75, -3.08 |
| 234.2 | A | 0, 0.00 | 72, -1.57 | 28, -1.16 |
| 243.0 | A | 1, -0.05 | 1, -0.05 | 99, -4.37 |
| 244.7 | A | 0, -0.03 | 0, 0.00 | 99, -4.42 |
| 245.1 | A | 0, 0.00 | 69, -1.59 | 31, -1.34 |
| 248.1 | A | 0, 0.00 | 73, -1.75 | 27, -1.19 |
| 252.1 | A | 0, -0.03 | 67, -1.63 | 30, -1.38 |
| 271.1 | A | 0, -0.01 | 73, -1.90 | 27, -1.31 |
| 280.4 | A | 0, -0.03 | 72, -1.94 | 28, -1.39 |
| 287.4 | A | 29, -2.69 | 0, -0.01 | 47, -2.43 |
| 297.0 | A | 27, -2.63 | 1, -0.02 | 49, -2.61 |
| 334.7 | A | 77, -8.18 | 0, 0.00 | 23, -1.40 |
| 336.4 | A | 76, -8.11 | 0, 0.00 | 24, -1.48 |
| 336.9 | A | 76, -8.12 | 0, 0.00 | 24, -1.48 |
| 339.3 | A | 77, -8.36 | 0, 0.00 | 23, -1.38 |
| 343.7 | A | 77, -8.44 | 0, 0.00 | 23, -1.42 |
| 344.9 | A | 77, -8.46 | 0, 0.00 | 23, -1.43 |
| 346.3 | A | 80, -8.86 | 0, 0.00 | 20, -1.22 |
| 348.7 | A | 80, -8.93 | 0, 0.00 | 20, -1.23 |
| 351.7 | A | 78, -8.79 | 0, 0.00 | 21, -1.32 |
| 363.6 | A | 78, -9.03 | 0, 0.00 | 22, -1.41 |
| 414.5 | A | 82, -10.85 | 0, -0.01 | 18, -1.31 |
| 417.0 | A | 81, -10.73 | 0, -0.02 | 19, -1.42 |
| 444.8 | A | 78, -11.11 | 0, 0.00 | 22, -1.74 |
| 452.3 | A | 79, -11.36 | 0, 0.00 | 21, -1.73 |
| 459.2 | A | 83, -12.14 | 0, -0.01 | 17, -1.40 |
| 467.6 | A | 83, -12.42 | 0, -0.01 | 17, -1.39 |
| 482.4 | A | 84, -12.94 | 0, -0.01 | 15, -1.34 |
| 485.9 | A | 85, -13.11 | 0, 0.00 | 15, -1.34 |
| 493.5 | A | 83, -13.13 | 0, -0.02 | 15, -1.33 |
| 500.4 | A | 85, -13.66 | 0, 0.00 | 14, -1.24 |
| 510.9 | A | 88, -14.29 | 0, 0.00 | 12, -1.13 |
| 515.5 | A | 86, -14.14 | 0, 0.00 | 13, -1.22 |
| 866.6 | A | 43, -11.80 | 0, 0.00 | 0, -0.02 |
| 884.1 | A | 43, -12.12 | 0, 0.00 | 0, -0.02 |

For a small change of mass, or a mode that the element dominates, and unless the mode mixes with a near one of its own symmetry, a shift is close to ω[√(1 − s(1 − m/m′)) − 1], where m and m′ are the two masses and s is the element's share of the kinetic energy. That is exact for a diatomic molecule, and for any mode to first order in the change of mass. For the mode at 511 cm⁻¹ (A) with ³⁰Si that is 510.9 × [√(1 − 0.876 × 0.0630) − 1] = -14.30 cm⁻¹, against -14.29 from the whole matrix. The shifts are harmonic, and leave out the change of volume and the disorder of a mixture of isotopes.

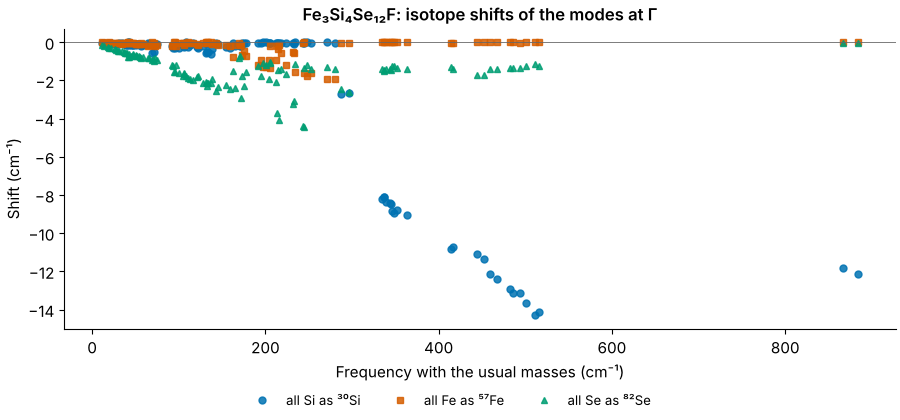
How far each real mode at Γ of polymorph S2 of Fe3Si4Se12F moves when all atoms of one element are given another isotope's mass.
